# Thermal expansion and heat capacity: GdTc4Pt12, polymorph F1 (part 1 of 2)

GdTc4Pt12 is treated as an alloy, with no charges.

The phonons here are calculated in the learned interatomic potential that was used for the structure search.

A harmonic crystal doesn't expand. A real one does because its frequencies change with strain, so that straining it can lower the phonons' free energy at the cost of some elastic energy. Two routes are taken. The first expands to first order about the static structure, which gives every direction. The second finds the least of the free energy over several volumes, which also gives the bulk modulus against temperature, but it keeps the static shape of the cell at each volume. Neither includes the change of frequency that the phonons' own amplitudes bring.

Polymorph F1 is an ensemble of orderings. The values are for ordering F1-1 (Cm, 34 atoms) and ordering F1-45 (Cm, 34 atoms), which stand for 67% and 30% of its weight at 300 K, each for itself and for any uncalculated orderings that are assigned to it. Its values are their averages with those weights, scaled to add up to one, at every temperature, and a spread is their weighted standard deviation. Each is a periodic ordering, so disorder within a crystal isn't included.

## Ordering F1-1

The ordering (Cm, 34 atoms) was taken from DFT and relaxed again in the learned potential, since phonons need a structure at rest in the forces that are used. Its volume went from 15.417 to 15.373 Å³ per atom, a change of −0.3%, and the furthest that an atom moved within the cell was 0.039 Å. The conventional cell is then a = 16.259, b = 3.904 and c = 16.471 Å, with α = 90.0°, β = 90.1° and γ = 90.0°.

The force constants come from moving each of the 34 atoms of the primitive cell by ±0.02 Å along three axes, in a supercell of 2686 atoms whose shortest repeat is 36.7 Å. On a mesh of 16×8×4 wave vectors, which avoids Γ, the frequencies reach 7.45 THz and average 4.16 THz. The lowest is 0.26 THz, so none is imaginary.

The mesh's modes are spread as follows, per atom of the crystal. Each mode is divided among the elements by their shares of its kinetic energy.

| Frequency (THz) | All | Tc | Gd | Pt |
| --- | --- | --- | --- | --- |
| 0.25 to 0.50 | 0.0009 | 0.0001 | 0.0001 | 0.0007 |
| 0.50 to 0.75 | 0.0045 | 0.0006 | 0.0002 | 0.0037 |
| 0.75 to 0.99 | 0.0061 | 0.0007 | 0.0003 | 0.0050 |
| 0.99 to 1.24 | 0.0124 | 0.0012 | 0.0009 | 0.0104 |
| 1.24 to 1.49 | 0.0241 | 0.0016 | 0.0022 | 0.0203 |
| 1.49 to 1.74 | 0.0510 | 0.0023 | 0.0057 | 0.0429 |
| 1.74 to 1.99 | 0.0627 | 0.0031 | 0.0047 | 0.0549 |
| 1.99 to 2.24 | 0.0697 | 0.0036 | 0.0033 | 0.0628 |
| 2.24 to 2.48 | 0.1094 | 0.0055 | 0.0045 | 0.0994 |
| 2.48 to 2.73 | 0.1442 | 0.0067 | 0.0051 | 0.1323 |
| 2.73 to 2.98 | 0.1952 | 0.0090 | 0.0074 | 0.1788 |
| 2.98 to 3.23 | 0.2026 | 0.0099 | 0.0070 | 0.1856 |
| 3.23 to 3.48 | 0.2131 | 0.0109 | 0.0061 | 0.1961 |
| 3.48 to 3.73 | 0.1666 | 0.0099 | 0.0047 | 0.1519 |
| 3.73 to 3.97 | 0.1706 | 0.0131 | 0.0050 | 0.1525 |
| 3.97 to 4.22 | 0.1544 | 0.0195 | 0.0045 | 0.1305 |
| 4.22 to 4.47 | 0.1634 | 0.0261 | 0.0062 | 0.1310 |
| 4.47 to 4.72 | 0.1644 | 0.0345 | 0.0093 | 0.1206 |
| 4.72 to 4.97 | 0.1583 | 0.0375 | 0.0137 | 0.1071 |
| 4.97 to 5.22 | 0.1916 | 0.0469 | 0.0344 | 0.1104 |
| 5.22 to 5.46 | 0.1923 | 0.0464 | 0.0378 | 0.1081 |
| 5.46 to 5.71 | 0.1021 | 0.0471 | 0.0129 | 0.0421 |
| 5.71 to 5.96 | 0.0830 | 0.0631 | 0.0002 | 0.0196 |
| 5.96 to 6.21 | 0.0707 | 0.0572 | 0.0001 | 0.0134 |
| 6.21 to 6.46 | 0.0881 | 0.0738 | 0.0001 | 0.0143 |
| 6.46 to 6.71 | 0.0634 | 0.0533 | 0.0000 | 0.0101 |
| 6.71 to 6.95 | 0.0478 | 0.0421 | 0.0000 | 0.0057 |
| 6.95 to 7.20 | 0.0358 | 0.0330 | 0.0000 | 0.0028 |
| 7.20 to 7.45 | 0.0515 | 0.0470 | 0.0000 | 0.0044 |

### Heat capacity and entropy

With x = hν/kT, a mode adds k·x²eˣ/(eˣ − 1)² to the heat capacity, k[x/(eˣ − 1) − ln(1 − e⁻ˣ)] to the entropy, and hν/2 + kT ln(1 − e⁻ˣ) to the free energy. These are averaged over the mesh, and given per atom. The mean square frequency is 19.30 THz², which corresponds to a Debye temperature of (h/k)·√(5⟨ν²⟩/3) = 272 K.

| T (K) | Free energy (meV) | Energy (meV) | Entropy (k) | Cv (k) | Cv (J/(g K)) |
| --- | --- | --- | --- | --- | --- |
| 0 | 25.80 | 25.80 | 0.0000 | 0.0000 | 0.0000 |
| 30 | 25.72 | 26.05 | 0.1269 | 0.3781 | 0.0185 |
| 40 | 25.55 | 26.52 | 0.2813 | 0.7172 | 0.0351 |
| 50 | 25.22 | 27.28 | 0.4785 | 1.0591 | 0.0518 |
| 75 | 23.59 | 30.35 | 1.0459 | 1.7372 | 0.0850 |
| 100 | 20.72 | 34.58 | 1.6081 | 2.1553 | 0.1054 |
| 125 | 16.70 | 39.52 | 2.1184 | 2.4080 | 0.1178 |
| 150 | 11.64 | 44.89 | 2.5725 | 2.5666 | 0.1255 |
| 200 | −1.16 | 56.37 | 3.3381 | 2.7424 | 0.1341 |
| 250 | −16.93 | 68.40 | 3.9606 | 2.8307 | 0.1385 |
| 300 | −35.14 | 80.71 | 4.4815 | 2.8807 | 0.1409 |
| 350 | −55.44 | 93.20 | 4.9280 | 2.9115 | 0.1424 |
| 400 | −77.53 | 105.79 | 5.3182 | 2.9319 | 0.1434 |
| 450 | −101.20 | 118.45 | 5.6644 | 2.9460 | 0.1441 |
| 500 | −126.29 | 131.17 | 5.9754 | 2.9561 | 0.1446 |
| 600 | −180.18 | 156.70 | 6.5156 | 2.9694 | 0.1452 |
| 700 | −238.35 | 182.33 | 6.9740 | 2.9775 | 0.1456 |
| 800 | −300.20 | 208.01 | 7.3719 | 2.9827 | 0.1459 |
| 900 | −365.27 | 233.73 | 7.7235 | 2.9863 | 0.1461 |
| 1000 | −433.21 | 259.48 | 8.0383 | 2.9889 | 0.1462 |

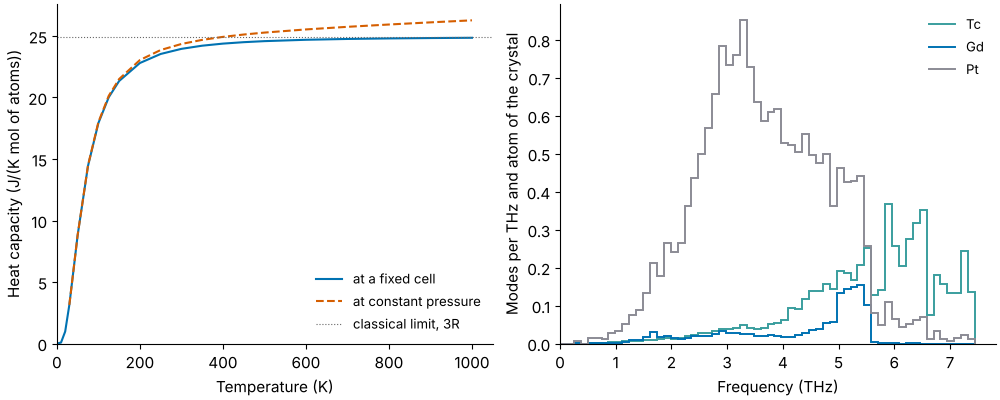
The lattice's heat capacity in ordering F1-1 (left), and the density of the phonons from which it comes, divided among the elements by their shares of each mode's kinetic energy (right).

### Stiffness

The cell was strained by ±0.6% in each of the six Voigt directions, with shears as engineering strains, and its atoms were relaxed each time. x, y and z are the Cartesian axes in which the conventional cell's unit vectors are a = (−1.000, 0.000, 0.000), b = (0.000, 1.000, 0.000), c = (0.002, 0.000, −1.000). Stresses are in GPa, and positive in tension.

| Strain | xx | yy | zz | yz | xz | xy | Energy (meV/atom) | Largest shift (Å) |
| --- | --- | --- | --- | --- | --- | --- | --- | --- |
| +xx | 2.119 | 1.193 | 1.044 | 0.000 | −0.093 | 0.000 | 0.617 | 0.006 |
| −xx | −2.231 | −1.248 | −1.093 | 0.000 | 0.116 | 0.000 | 0.638 | 0.006 |
| +yy | 1.192 | 2.161 | 1.111 | 0.000 | 0.018 | 0.000 | 0.628 | 0.007 |
| −yy | −1.249 | −2.247 | −1.169 | 0.000 | −0.020 | 0.000 | 0.644 | 0.007 |
| +zz | 1.046 | 1.105 | 1.847 | 0.000 | −0.038 | 0.000 | 0.538 | 0.025 |
| −zz | −1.092 | −1.174 | −1.990 | 0.000 | 0.007 | 0.000 | 0.566 | 0.021 |
| +yz | −0.001 | −0.018 | −0.019 | 0.765 | 0.004 | 0.043 | 0.222 | 0.009 |
| −yz | −0.001 | −0.018 | −0.019 | −0.765 | 0.004 | −0.043 | 0.222 | 0.009 |
| +xz | −0.119 | 0.017 | −0.038 | 0.000 | 0.628 | 0.000 | 0.182 | 0.010 |
| −xz | 0.090 | −0.021 | 0.009 | 0.000 | −0.625 | 0.000 | 0.182 | 0.010 |
| +xy | −0.018 | −0.019 | −0.001 | 0.043 | −0.006 | 0.866 | 0.251 | 0.007 |
| −xy | −0.018 | −0.019 | −0.001 | −0.043 | −0.006 | −0.866 | 0.251 | 0.007 |

Each column of the stiffness is the difference between two such stresses over 0.012. So C₁₁ = (2.119 − (−2.231))/0.012 = 362.5 GPa. Making the matrix symmetric and giving it the relaxed structure's symmetry changes no entry by more than 0.1 GPa.

| C (GPa) | xx | yy | zz | yz | xz | xy |
| --- | --- | --- | --- | --- | --- | --- |
| xx | 362.5 | 203.4 | 178.1 | 0.0 | −17.4 | 0.0 |
| yy | 203.4 | 367.3 | 190.0 | 0.0 | 3.2 | 0.0 |
| zz | 178.1 | 190.0 | 319.8 | 0.0 | −3.8 | 0.0 |
| yz | 0.0 | 0.0 | 0.0 | 127.4 | 0.0 | 7.2 |
| xz | −17.4 | 3.2 | −3.8 | 0.0 | 104.4 | 0.0 |
| xy | 0.0 | 0.0 | 0.0 | 7.2 | 0.0 | 144.3 |

Its least eigenvalue is 100.7 GPa, so it resists every strain. Its inverse is the compliance S, and one over the sum of S's upper left nine entries is the static bulk modulus under even pressure, 241.2 GPa.

### Grüneisen parameters

The force constants were calculated again in each of the twelve strained cells. A mode with eigenvector e and angular frequency ω then has γᵢ = −⟨e|∂D/∂εᵢ|e⟩/(2ω²) = −∂ln ω/∂εᵢ, where D is the dynamical matrix, and its volume parameter is the mean of γ along x, y and z. The optical modes at Γ are these. Each tensor is given the relaxed structure's symmetry, since a supercell can have less. Modes within 0.005 THz share their mean.

| Mode | THz | Mostly | γ xx | γ yy | γ zz | γ volume |
| --- | --- | --- | --- | --- | --- | --- |
| 4 | 1.32 | Pt 85% | 3.94 | 0.35 | 4.68 | 2.99 |
| 5 | 1.47 | Pt 86% | 0.29 | 3.78 | 4.98 | 3.02 |
| 6 | 1.49 | Pt 82% | 3.55 | 0.20 | 2.67 | 2.14 |
| 7 | 1.63 | Pt 81% | 0.16 | 3.45 | 2.99 | 2.20 |
| 8 | 1.84 | Pt 90% | 1.69 | 4.78 | 10.51 | 5.66 |
| 9 | 2.12 | Pt 98% | 2.90 | 1.21 | 3.62 | 2.57 |
| 10 | 2.26 | Pt 91% | 1.99 | 2.43 | 3.73 | 2.72 |
| 11 | 2.43 | Pt 84% | 3.21 | 1.16 | 4.13 | 2.83 |
| 12 | 2.48 | Pt 92% | 2.30 | 1.52 | 3.89 | 2.57 |
| 13 | 2.52 | Pt 92% | 3.36 | 1.18 | 3.28 | 2.61 |
| 14 | 2.57 | Pt 90% | 1.27 | 4.05 | 4.41 | 3.25 |
| 15 | 2.61 | Pt 86% | 2.79 | 1.18 | 2.98 | 2.32 |
| 16 | 2.71 | Pt 91% | 2.46 | 2.08 | 2.81 | 2.45 |
| 17 | 2.74 | Pt 94% | 3.24 | 1.30 | 3.13 | 2.56 |
| 18 | 2.77 | Pt 88% | 2.69 | 1.54 | 2.38 | 2.21 |
| 19 | 2.77 | Pt 94% | 2.69 | 4.01 | 1.16 | 2.62 |
| 20 | 2.84 | Pt 91% | 1.50 | 3.57 | 2.11 | 2.39 |
| 21 | 2.86 | Pt 92% | 2.94 | 1.24 | 2.73 | 2.31 |
| 22 | 2.90 | Pt 89% | 3.25 | 3.74 | 0.57 | 2.52 |
| 23 | 2.96 | Pt 86% | 2.99 | 1.70 | 2.94 | 2.54 |
| 24 | 2.99 | Pt 95% | 2.91 | 4.25 | 1.92 | 3.03 |
| 25 | 3.04 | Pt 90% | 3.47 | 3.77 | 0.74 | 2.66 |
| 26 | 3.06 | Pt 89% | 2.26 | 1.95 | 2.64 | 2.28 |
| 27 | 3.12 | Pt 95% | 2.61 | 2.67 | 1.87 | 2.39 |
| 28 | 3.13 | Pt 94% | 2.61 | 2.67 | 1.87 | 2.39 |
| 29 | 3.15 | Pt 89% | 3.18 | 1.38 | 2.26 | 2.28 |
| 30 | 3.22 | Pt 85% | 2.50 | 1.91 | 2.14 | 2.18 |
| 31 | 3.24 | Pt 96% | 2.92 | 1.41 | 2.98 | 2.44 |
| 32 | 3.28 | Pt 83% | 2.36 | 3.38 | 1.62 | 2.45 |
| 33 | 3.30 | Pt 94% | 2.81 | 1.47 | 2.68 | 2.32 |
| 34 | 3.33 | Pt 95% | 2.01 | 3.87 | 2.22 | 2.70 |
| 35 | 3.39 | Pt 96% | 1.92 | 2.70 | 2.94 | 2.52 |
| 36 | 3.43 | Pt 87% | 2.86 | 1.78 | 2.20 | 2.28 |
| 37 | 3.46 | Pt 91% | 1.59 | 3.77 | 2.40 | 2.59 |
| 38 | 3.55 | Pt 95% | 2.61 | 1.89 | 2.24 | 2.24 |
| 39 | 3.59 | Pt 96% | 2.02 | 3.80 | 2.05 | 2.62 |
| 40 | 3.61 | Pt 94% | 2.87 | 2.74 | 1.25 | 2.28 |
| 41 | 3.66 | Pt 94% | 1.09 | 3.78 | 2.22 | 2.37 |
| 42 | 3.68 | Pt 92% | 2.53 | 1.90 | 2.05 | 2.16 |
| 43 | 3.80 | Pt 93% | 2.64 | 1.88 | 2.32 | 2.28 |
| 44 | 3.83 | Pt 91% | 2.95 | 1.91 | 2.33 | 2.40 |
| 45 | 3.83 | Pt 83% | 2.30 | 3.40 | 1.38 | 2.36 |
| 46 | 3.90 | Pt 92% | 2.87 | 3.54 | 0.86 | 2.42 |
| 47 | 3.92 | Pt 95% | 3.17 | 2.08 | 1.51 | 2.25 |
| 48 | 3.99 | Pt 96% | 2.59 | 2.22 | 2.30 | 2.37 |
| 49 | 4.04 | Pt 85% | 3.08 | 1.65 | 1.73 | 2.15 |
| 50 | 4.11 | Pt 87% | 3.14 | 2.01 | 2.05 | 2.40 |
| 51 | 4.17 | Tc 60% | 1.46 | 4.87 | 0.46 | 2.26 |
| 52 | 4.18 | Pt 84% | 3.22 | 2.66 | 1.10 | 2.33 |
| 53 | 4.19 | Pt 86% | 2.96 | 1.72 | 1.64 | 2.11 |
| 54 | 4.23 | Pt 90% | 1.22 | 3.53 | 1.97 | 2.24 |
| 55 | 4.24 | Pt 91% | 2.35 | 2.04 | 2.80 | 2.40 |
| 56 | 4.32 | Pt 81% | 2.43 | 2.17 | 1.55 | 2.05 |
| 57 | 4.37 | Pt 83% | 2.21 | 2.18 | 2.07 | 2.15 |
| 58 | 4.42 | Pt 80% | 2.78 | 2.18 | 1.50 | 2.15 |
| 59 | 4.50 | Pt 74% | 2.59 | 3.34 | 1.28 | 2.41 |
| 60 | 4.51 | Pt 82% | 3.25 | 1.96 | 1.70 | 2.30 |
| 61 | 4.53 | Pt 68% | 2.17 | 3.14 | 2.01 | 2.44 |
| 62 | 4.58 | Pt 51% | 1.29 | 3.78 | 1.68 | 2.25 |
| 63 | 4.62 | Pt 89% | 2.38 | 1.87 | 2.31 | 2.19 |
| 64 | 4.66 | Pt 84% | 2.36 | 3.55 | 1.39 | 2.43 |
| 65 | 4.70 | Pt 88% | 2.10 | 2.19 | 2.04 | 2.11 |
| 66 | 4.72 | Pt 82% | 2.91 | 2.24 | 1.66 | 2.27 |
| 67 | 4.76 | Pt 83% | 2.73 | 1.69 | 1.92 | 2.11 |
| 68 | 4.77 | Pt 87% | 2.14 | 2.79 | 1.87 | 2.27 |
| 69 | 4.78 | Pt 80% | 2.14 | 2.79 | 1.87 | 2.27 |
| 70 | 4.88 | Pt 84% | 2.30 | 2.17 | 1.72 | 2.06 |
| 71 | 4.92 | Pt 70% | 2.26 | 3.20 | 1.95 | 2.47 |
| 72 | 4.98 | Pt 63% | 2.53 | 2.20 | 2.31 | 2.35 |
| 73 | 5.00 | Pt 77% | 2.38 | 2.70 | 2.03 | 2.37 |
| 74 | 5.01 | Pt 42% | 2.38 | 2.70 | 2.03 | 2.37 |
| 75 | 5.04 | Pt 52% | 1.98 | 2.10 | 3.07 | 2.39 |
| 76 | 5.09 | Pt 84% | 1.85 | 3.27 | 1.86 | 2.33 |
| 77 | 5.15 | Pt 69% | 2.29 | 2.33 | 2.12 | 2.24 |
| 78 | 5.17 | Gd 47% | 2.54 | 2.13 | 2.47 | 2.38 |
| 79 | 5.19 | Pt 53% | 1.87 | 3.06 | 2.58 | 2.50 |
| 80 | 5.25 | Pt 53% | 2.50 | 2.17 | 2.22 | 2.30 |
| 81 | 5.26 | Pt 54% | 1.42 | 3.39 | 2.27 | 2.36 |
| 82 | 5.35 | Pt 61% | 2.63 | 1.81 | 2.13 | 2.19 |
| 83 | 5.39 | Pt 79% | 2.36 | 2.10 | 2.13 | 2.20 |
| 84 | 5.45 | Pt 50% | 2.35 | 2.25 | 2.14 | 2.25 |
| 85 | 5.52 | Tc 86% | 1.15 | 4.03 | 0.98 | 2.06 |
| 86 | 5.53 | Tc 48% | 1.90 | 2.38 | 2.03 | 2.10 |
| 87 | 5.63 | Tc 84% | 0.58 | 3.83 | 1.40 | 1.94 |
| 88 | 5.65 | Tc 83% | 2.95 | 1.30 | 1.52 | 1.92 |
| 89 | 5.85 | Tc 81% | 1.97 | 1.61 | 1.86 | 1.81 |
| 90 | 5.92 | Tc 73% | 2.54 | 1.56 | 1.43 | 1.84 |
| 91 | 5.94 | Tc 86% | 1.04 | 3.89 | 1.19 | 2.04 |
| 92 | 6.12 | Tc 76% | 1.92 | 1.28 | 2.21 | 1.80 |
| 93 | 6.26 | Tc 96% | 0.56 | 3.65 | 1.19 | 1.80 |
| 94 | 6.31 | Tc 82% | 1.70 | 1.54 | 1.84 | 1.69 |
| 95 | 6.34 | Tc 95% | 0.97 | 3.82 | 0.86 | 1.88 |
| 96 | 6.37 | Tc 86% | 1.51 | 1.66 | 1.70 | 1.62 |
| 97 | 6.49 | Tc 87% | 1.96 | 1.27 | 1.47 | 1.57 |
| 98 | 6.61 | Tc 86% | 1.14 | 1.46 | 1.76 | 1.45 |
| 99 | 6.80 | Tc 90% | 1.50 | 1.44 | 1.57 | 1.50 |
| 100 | 6.84 | Tc 92% | 1.48 | 1.43 | 1.51 | 1.47 |
| 101 | 7.32 | Tc 91% | 1.20 | 1.36 | 1.65 | 1.40 |
| 102 | 7.45 | Tc 92% | 1.30 | 1.34 | 1.53 | 1.39 |

Over the whole mesh, with the branches numbered by frequency at each wave vector:

| Branch | Range (THz) | Mean γ | Its standard deviation | Heat capacity at 300 K (k) | Mostly |
| --- | --- | --- | --- | --- | --- |
| 1 | 0.26 to 1.66 | 3.58 | 1.04 | 0.996 | Pt 82% |
| 2 | 0.29 to 1.81 | 3.59 | 1.01 | 0.995 | Pt 84% |
| 3 | 0.58 to 1.95 | 3.33 | 0.87 | 0.994 | Pt 86% |
| 4 | 0.95 to 2.08 | 2.87 | 0.38 | 0.993 | Pt 88% |
| 5 | 1.11 to 2.32 | 2.78 | 0.47 | 0.992 | Pt 89% |
| 6 | 1.53 to 2.37 | 2.78 | 0.46 | 0.991 | Pt 90% |
| 7 | 1.68 to 2.47 | 2.56 | 0.23 | 0.991 | Pt 90% |
| 8 | 1.79 to 2.52 | 2.59 | 0.48 | 0.990 | Pt 90% |
| 9 | 1.93 to 2.54 | 2.54 | 0.25 | 0.989 | Pt 91% |
| 10 | 2.03 to 2.57 | 2.52 | 0.20 | 0.988 | Pt 91% |
| 11 | 2.12 to 2.62 | 2.47 | 0.18 | 0.988 | Pt 91% |
| 12 | 2.15 to 2.66 | 2.49 | 0.22 | 0.987 | Pt 91% |
| 13 | 2.28 to 2.69 | 2.52 | 0.24 | 0.987 | Pt 91% |
| 14 | 2.33 to 2.71 | 2.46 | 0.18 | 0.986 | Pt 92% |
| 15 | 2.38 to 2.75 | 2.43 | 0.18 | 0.986 | Pt 92% |
| 16 | 2.43 to 2.81 | 2.42 | 0.16 | 0.985 | Pt 91% |
| 17 | 2.46 to 2.83 | 2.40 | 0.18 | 0.984 | Pt 91% |
| 18 | 2.61 to 2.85 | 2.41 | 0.19 | 0.984 | Pt 91% |
| 19 | 2.68 to 2.88 | 2.42 | 0.17 | 0.983 | Pt 92% |
| 20 | 2.76 to 2.91 | 2.41 | 0.18 | 0.983 | Pt 92% |
| 21 | 2.78 to 2.94 | 2.40 | 0.16 | 0.982 | Pt 92% |
| 22 | 2.87 to 2.99 | 2.41 | 0.17 | 0.982 | Pt 91% |
| 23 | 2.90 to 3.02 | 2.40 | 0.15 | 0.982 | Pt 91% |
| 24 | 2.94 to 3.07 | 2.38 | 0.15 | 0.981 | Pt 92% |
| 25 | 2.98 to 3.12 | 2.40 | 0.13 | 0.981 | Pt 92% |
| 26 | 3.01 to 3.15 | 2.37 | 0.13 | 0.980 | Pt 92% |
| 27 | 3.05 to 3.20 | 2.35 | 0.12 | 0.980 | Pt 92% |
| 28 | 3.08 to 3.24 | 2.34 | 0.13 | 0.979 | Pt 91% |
| 29 | 3.11 to 3.26 | 2.34 | 0.14 | 0.979 | Pt 91% |
| 30 | 3.14 to 3.29 | 2.34 | 0.12 | 0.978 | Pt 92% |
| 31 | 3.18 to 3.35 | 2.34 | 0.10 | 0.978 | Pt 92% |
| 32 | 3.21 to 3.37 | 2.33 | 0.11 | 0.977 | Pt 92% |
| 33 | 3.23 to 3.40 | 2.32 | 0.13 | 0.977 | Pt 92% |
| 34 | 3.27 to 3.43 | 2.32 | 0.13 | 0.977 | Pt 92% |
| 35 | 3.29 to 3.46 | 2.29 | 0.12 | 0.976 | Pt 92% |
| 36 | 3.33 to 3.50 | 2.29 | 0.11 | 0.976 | Pt 92% |
| 37 | 3.35 to 3.54 | 2.30 | 0.11 | 0.975 | Pt 92% |
| 38 | 3.38 to 3.59 | 2.30 | 0.11 | 0.974 | Pt 92% |
| 39 | 3.40 to 3.61 | 2.28 | 0.08 | 0.974 | Pt 92% |
| 40 | 3.45 to 3.66 | 2.24 | 0.09 | 0.973 | Pt 92% |
| 41 | 3.51 to 3.69 | 2.24 | 0.09 | 0.973 | Pt 91% |
| 42 | 3.56 to 3.73 | 2.22 | 0.09 | 0.972 | Pt 91% |
| 43 | 3.60 to 3.80 | 2.21 | 0.11 | 0.971 | Pt 90% |
| 44 | 3.65 to 3.82 | 2.24 | 0.10 | 0.971 | Pt 90% |
| 45 | 3.71 to 3.86 | 2.20 | 0.10 | 0.970 | Pt 89% |
| 46 | 3.75 to 3.92 | 2.22 | 0.12 | 0.969 | Pt 89% |
| 47 | 3.78 to 3.94 | 2.21 | 0.11 | 0.969 | Pt 90% |
| 48 | 3.85 to 3.99 | 2.20 | 0.09 | 0.968 | Pt 89% |
| 49 | 3.88 to 4.05 | 2.20 | 0.10 | 0.967 | Pt 88% |
| 50 | 3.95 to 4.11 | 2.21 | 0.07 | 0.966 | Pt 87% |
| 51 | 4.00 to 4.16 | 2.19 | 0.07 | 0.966 | Pt 85% |
| 52 | 4.04 to 4.18 | 2.19 | 0.08 | 0.965 | Pt 83% |
| 53 | 4.07 to 4.22 | 2.19 | 0.07 | 0.964 | Pt 83% |
| 54 | 4.12 to 4.27 | 2.17 | 0.08 | 0.963 | Pt 83% |
| 55 | 4.18 to 4.32 | 2.15 | 0.08 | 0.962 | Pt 82% |
| 56 | 4.21 to 4.35 | 2.18 | 0.09 | 0.962 | Pt 81% |
| 57 | 4.27 to 4.41 | 2.23 | 0.06 | 0.961 | Pt 81% |
| 58 | 4.30 to 4.44 | 2.25 | 0.07 | 0.960 | Pt 80% |
| 59 | 4.36 to 4.49 | 2.22 | 0.06 | 0.959 | Pt 78% |
| 60 | 4.40 to 4.54 | 2.24 | 0.06 | 0.958 | Pt 76% |
| 61 | 4.45 to 4.57 | 2.21 | 0.06 | 0.958 | Pt 75% |
| 62 | 4.50 to 4.62 | 2.25 | 0.08 | 0.957 | Pt 74% |
| 63 | 4.57 to 4.66 | 2.26 | 0.08 | 0.956 | Pt 74% |
| 64 | 4.61 to 4.69 | 2.21 | 0.08 | 0.955 | Pt 71% |
| 65 | 4.64 to 4.73 | 2.25 | 0.07 | 0.954 | Pt 74% |
| 66 | 4.69 to 4.79 | 2.27 | 0.06 | 0.953 | Pt 69% |
| 67 | 4.74 to 4.84 | 2.25 | 0.10 | 0.953 | Pt 69% |
| 68 | 4.76 to 4.89 | 2.26 | 0.08 | 0.952 | Pt 68% |
| 69 | 4.79 to 4.96 | 2.25 | 0.08 | 0.951 | Pt 66% |
| 70 | 4.82 to 4.99 | 2.24 | 0.06 | 0.950 | Pt 64% |
| 71 | 4.86 to 5.02 | 2.26 | 0.08 | 0.949 | Pt 60% |
| 72 | 4.91 to 5.08 | 2.28 | 0.09 | 0.948 | Pt 59% |
| 73 | 4.95 to 5.11 | 2.26 | 0.10 | 0.948 | Pt 59% |
| 74 | 4.99 to 5.15 | 2.26 | 0.09 | 0.947 | Pt 58% |
| 75 | 5.05 to 5.18 | 2.29 | 0.08 | 0.946 | Pt 59% |
| 76 | 5.09 to 5.23 | 2.27 | 0.10 | 0.945 | Pt 55% |
| 77 | 5.12 to 5.27 | 2.29 | 0.07 | 0.944 | Pt 57% |
| 78 | 5.17 to 5.30 | 2.30 | 0.05 | 0.944 | Pt 56% |
| 79 | 5.20 to 5.34 | 2.33 | 0.07 | 0.943 | Pt 62% |
| 80 | 5.24 to 5.39 | 2.27 | 0.09 | 0.942 | Pt 63% |
| 81 | 5.25 to 5.43 | 2.37 | 0.10 | 0.941 | Pt 58% |
| 82 | 5.32 to 5.45 | 2.31 | 0.10 | 0.940 | Pt 52% |
| 83 | 5.36 to 5.50 | 2.37 | 0.15 | 0.939 | Pt 52% |
| 84 | 5.41 to 5.54 | 2.33 | 0.08 | 0.939 | Pt 54% |
| 85 | 5.44 to 5.57 | 2.30 | 0.18 | 0.938 | Pt 40% |
| 86 | 5.46 to 5.60 | 2.09 | 0.08 | 0.937 | Tc 55% |
| 87 | 5.55 to 5.73 | 2.04 | 0.06 | 0.935 | Tc 64% |
| 88 | 5.68 to 5.87 | 1.98 | 0.06 | 0.931 | Tc 75% |
| 89 | 5.84 to 5.90 | 1.90 | 0.07 | 0.930 | Tc 77% |
| 90 | 5.90 to 5.98 | 1.93 | 0.07 | 0.928 | Tc 77% |
| 91 | 5.95 to 6.04 | 1.99 | 0.06 | 0.927 | Tc 81% |
| 92 | 6.04 to 6.24 | 1.91 | 0.07 | 0.924 | Tc 79% |
| 93 | 6.12 to 6.32 | 1.82 | 0.11 | 0.921 | Tc 87% |
| 94 | 6.25 to 6.35 | 1.90 | 0.11 | 0.919 | Tc 83% |
| 95 | 6.32 to 6.42 | 1.77 | 0.08 | 0.917 | Tc 83% |
| 96 | 6.37 to 6.50 | 1.80 | 0.04 | 0.915 | Tc 85% |
| 97 | 6.47 to 6.56 | 1.73 | 0.07 | 0.914 | Tc 84% |
| 98 | 6.57 to 6.76 | 1.58 | 0.09 | 0.910 | Tc 84% |
| 99 | 6.76 to 7.03 | 1.52 | 0.04 | 0.904 | Tc 93% |
| 100 | 6.84 to 7.16 | 1.54 | 0.05 | 0.902 | Tc 92% |
| 101 | 7.19 to 7.32 | 1.47 | 0.08 | 0.895 | Tc 90% |
| 102 | 7.24 to 7.45 | 1.45 | 0.06 | 0.892 | Tc 92% |

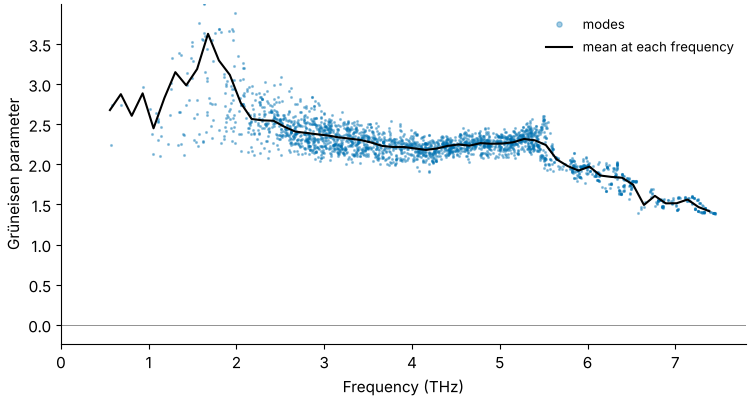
The volume Grüneisen parameters of 2,500 modes of ordering F1-1 picked at random from the mesh, of which 24 lie outside the plot. A positive one softens as the crystal swells. Modes with a negative one hold 0.0% of the heat capacity at 300 K.

### Expansion to first order

Warming at a fixed cell builds up a thermal pressure, positive in compression, whose slope with temperature is Σ c·γᵢ/V over the modes, where c is a mode's heat capacity. Letting the cell yield turns that into α = S·Σ c·γ/V. At 300 K, Cv = 2.8807 k per atom and V = 15.373 Å³ per atom, so Cv/V = 2.5871 MPa/K.

| Direction | γ, weighted by heat capacity | Thermal pressure's slope (MPa/K) | α (10⁻⁶/K) |
| --- | --- | --- | --- |
| xx | 2.258 | 5.842 | 7.04 |
| yy | 2.421 | 6.263 | 8.89 |
| zz | 2.159 | 5.585 | 8.26 |
| yz | 0.000 | 0.000 | 0.00 |
| xz | −0.074 | −0.192 | −0.63 |
| xy | 0.000 | 0.000 | 0.00 |

The first three add up to a volume coefficient of 24.2×10⁻⁶/K, and the shears are engineering strains. The tensor's principal values are 7.0, 8.3, 8.9×10⁻⁶/K. Zero-point motion alone swells the static cell by 0.24% in volume. The heat capacity at constant pressure adds T·V·α·C·α, which is 0.0478 k per atom at 300 K.

| T (K) | γ = αBV/Cv | α along a (10⁻⁶/K) | along b | along c | α volume | Volume over the static one (%) | Cp (J/(K mol of atoms)) |
| --- | --- | --- | --- | --- | --- | --- | --- |
| 30 | 2.632 | 0.72 | 0.65 | 2.34 | 3.71 | 0.242 | 3.145 |
| 40 | 2.504 | 1.66 | 1.55 | 3.48 | 6.69 | 0.247 | 5.967 |
| 50 | 2.432 | 2.62 | 2.58 | 4.40 | 9.59 | 0.255 | 8.816 |
| 75 | 2.344 | 4.40 | 4.82 | 5.94 | 15.17 | 0.287 | 14.483 |
| 100 | 2.306 | 5.42 | 6.28 | 6.81 | 18.51 | 0.329 | 17.997 |
| 125 | 2.287 | 6.00 | 7.18 | 7.32 | 20.51 | 0.378 | 20.140 |
| 150 | 2.275 | 6.36 | 7.75 | 7.64 | 21.75 | 0.431 | 21.500 |
| 200 | 2.263 | 6.75 | 8.38 | 7.99 | 23.12 | 0.544 | 23.043 |
| 250 | 2.258 | 6.94 | 8.70 | 8.16 | 23.80 | 0.661 | 23.856 |
| 300 | 2.255 | 7.04 | 8.89 | 8.26 | 24.19 | 0.781 | 24.349 |
| 350 | 2.253 | 7.11 | 9.00 | 8.32 | 24.42 | 0.903 | 24.681 |
| 400 | 2.251 | 7.15 | 9.07 | 8.36 | 24.58 | 1.025 | 24.924 |
| 450 | 2.250 | 7.18 | 9.12 | 8.39 | 24.69 | 1.149 | 25.115 |
| 500 | 2.250 | 7.20 | 9.16 | 8.41 | 24.77 | 1.272 | 25.273 |
| 600 | 2.249 | 7.23 | 9.21 | 8.43 | 24.87 | 1.521 | 25.530 |
| 700 | 2.248 | 7.25 | 9.24 | 8.45 | 24.93 | 1.770 | 25.742 |
| 800 | 2.248 | 7.26 | 9.26 | 8.46 | 24.97 | 2.019 | 25.930 |
| 900 | 2.248 | 7.27 | 9.27 | 8.46 | 25.00 | 2.269 | 26.104 |
| 1000 | 2.248 | 7.27 | 9.28 | 8.47 | 25.02 | 2.519 | 26.270 |

Under 30 K the mesh is too coarse for the few modes that count.

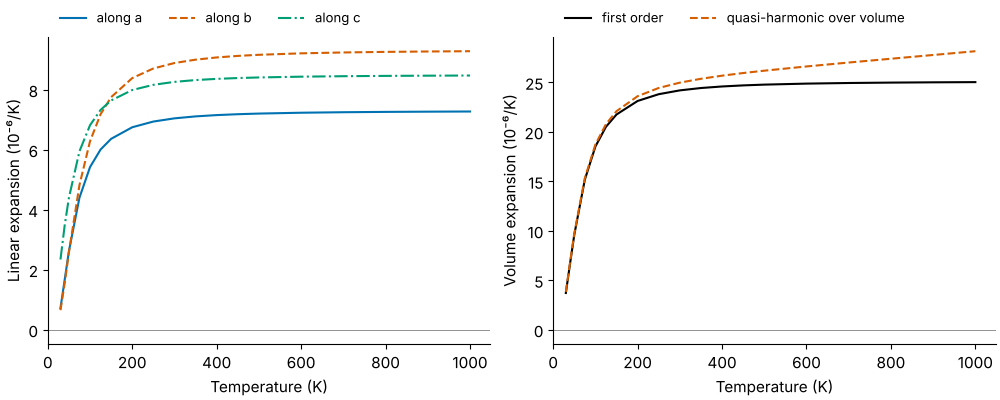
The coefficients of thermal expansion of ordering F1-1, along the conventional cell's axes to first order (left) and of its volume (right). The quasi-harmonic curve ends where its least free energy leaves the volumes in the fit, or at 1,000 K.

### The quasi-harmonic approximation over volume

At each of these volumes the cell's shape and the atoms were relaxed in the static potential, and the phonons were calculated again. Energies are in meV per atom, the static one being measured from the static minimum.

| Change (%) | Volume (Å³/atom) | Static energy | Static pressure (GPa) | Lowest mode (THz) | Mean (THz) | Phonons' free energy at 0 K | 300 K | 600 K | 900 K | In the fit |
| --- | --- | --- | --- | --- | --- | --- | --- | --- | --- | --- |
| −3.5 | 14.835 | 15.40 | 9.551 | 0.28 | 4.488 | 27.84 | −28.76 | −167.78 | −346.78 | yes |
| −2.0 | 15.066 | 4.85 | 5.179 | 0.27 | 4.343 | 26.94 | −31.50 | −173.10 | −354.71 | yes |
| −1.0 | 15.219 | 1.18 | 2.499 | 0.26 | 4.249 | 26.36 | −33.32 | −176.64 | −359.99 | yes |
| 0.0 | 15.373 | 0.00 | 0.000 | 0.26 | 4.158 | 25.80 | −35.14 | −180.18 | −365.27 | yes |
| 1.0 | 15.527 | 1.13 | −2.324 | 0.25 | 4.071 | 25.26 | −36.94 | −183.67 | −370.48 | yes |
| 2.0 | 15.681 | 4.41 | −4.482 | 0.24 | 3.987 | 24.73 | −38.71 | −187.13 | −375.65 | yes |
| 3.5 | 15.911 | 12.99 | −7.375 | 0.23 | 3.869 | 24.00 | −41.29 | −192.18 | −383.18 | yes |
| 5.0 | 16.142 | 25.32 | −9.496 | 0.40i | 3.775 | 23.42 | −43.46 | −196.33 | −389.32 | no |
| 7.0 | 16.449 | 46.01 | −11.889 | 0.17 | 3.666 | 22.74 | −46.09 | −201.57 | −397.21 | no |
| 9.5 | 16.834 | 78.02 | −14.782 | 0.17 | 3.512 | 21.79 | −50.00 | −209.26 | −408.71 | no |

Modes that are imaginary or under 0.1 THz are left out of the sums, and take their entropy with them. So the fit uses the longest run of volumes round the static one in which a real lowest mode keeps a third of its frequency, the share that is left out changes by under 0.05%, the cell relaxed, and the results lie on smooth curves.

The static energy is fitted by a third-order Birch–Murnaghan curve, which gives the calculated pressures within 0.05 GPa, and the phonons' free energy by a parabola, which misses it at 300 K by at most 0.018 meV per atom. Their sum F is least at the equilibrium volume. There B = V·∂²F/∂V², α = (∂s/∂V)/B with s the entropy, and Cp = Cv + T·V·B·α².

| T (K) | Volume (Å³/atom) | B (GPa) | α volume (10⁻⁶/K) | The same to first order | Cp (J/(K mol of atoms)) |
| --- | --- | --- | --- | --- | --- |
| 0 | 15.4098 | 238.8 | 0.0 | 0.0 | 0.000 |
| 50 | 15.4124 | 238.3 | 9.7 | 9.6 | 8.893 |
| 75 | 15.4173 | 237.7 | 15.3 | 15.2 | 14.565 |
| 100 | 15.4240 | 236.9 | 18.7 | 18.5 | 18.071 |
| 125 | 15.4315 | 236.2 | 20.8 | 20.5 | 20.204 |
| 150 | 15.4399 | 235.4 | 22.1 | 21.7 | 21.557 |
| 200 | 15.4576 | 233.8 | 23.6 | 23.1 | 23.088 |
| 250 | 15.4762 | 232.2 | 24.4 | 23.8 | 23.895 |
| 300 | 15.4953 | 230.5 | 25.0 | 24.2 | 24.384 |
| 350 | 15.5147 | 228.9 | 25.4 | 24.4 | 24.716 |
| 400 | 15.5346 | 227.3 | 25.7 | 24.6 | 24.961 |
| 450 | 15.5548 | 225.7 | 25.9 | 24.7 | 25.155 |
| 500 | 15.5749 | 224.0 | 26.2 | 24.8 | 25.317 |
| 600 | 15.6161 | 220.8 | 26.6 | 24.9 | 25.586 |
| 700 | 15.6581 | 217.6 | 27.0 | 24.9 | 25.816 |
| 800 | 15.7006 | 214.3 | 27.4 | 25.0 | 26.027 |
| 900 | 15.7439 | 211.1 | 27.8 | 25.0 | 26.229 |
| 1000 | 15.7880 | 207.8 | 28.1 | 25.0 | 26.426 |

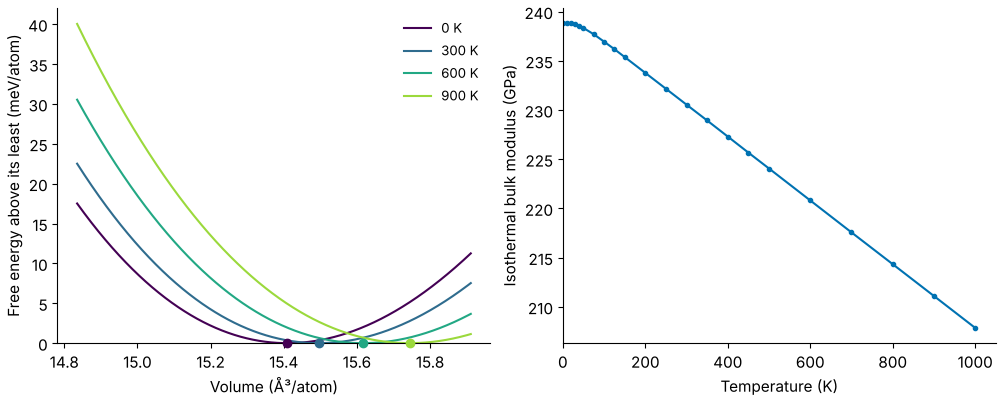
The fitted quasi-harmonic free energy of ordering F1-1 against volume, each curve measured from its own lowest value, with a dot on each minimum that lies inside the range (left). The bulk modulus is the curvature at the minimum (right).

### Error bars

The first-order calculation was repeated with a supercell of 1224 atoms, a mesh of 12×6×2 and strains of ±1.0%. Its lowest mode is 0.43 THz. At 300 K the two runs give the following.

| Run | α along a (10⁻⁶/K) | along b | along c | α volume | γ = αBV/Cv | Static B (GPa) | Cp (J/(K mol of atoms)) | Entropy (J/(K mol of atoms)) |
| --- | --- | --- | --- | --- | --- | --- | --- | --- |
| Main | 7.04 | 8.89 | 8.26 | 24.19 | 2.25 | 241.15 | 24.35 | 37.26 |
| Repeated | 7.03 | 8.90 | 8.22 | 24.15 | 2.25 | 241.26 | 24.35 | 37.26 |

The fit over volume was repeated without an outer volume.

| Fit | B (GPa) | α volume (10⁻⁶/K) |
| --- | --- | --- |
| All volumes | 230.54 | 24.97 |
| Without the smallest | 231.23 | 24.92 |
| Without the largest | 230.78 | 25.12 |

The potential was tested against r²SCAN+rVV10 (with parallel spins, and U = 2.60 eV on Gd, from the calculation of U) in a cell of 34 atoms of ordering F1-1, at rest and with every atom moved at random by about 0.06 Å along each axis, one way and then the opposite way. The part of the forces that changes sign is harmonic, and the part that keeps its sign is anharmonic.

| Part | DFT's rms force (eV/Å) | The potential's over DFT's, by least squares | Rms miss |
| --- | --- | --- | --- |
| Harmonic | 0.7031 | 1.01 | 6% |
| Anharmonic | 0.1369 | 0.97 | 12% |

Scaling each set of constants to match DFT gives a further row. The expansion goes as the cubic constants over the square of the harmonic ones, γ as their plain ratio, B as the harmonic ones, and the entropy as −1.5R times their logarithm.

| Value | Source | Arithmetic | Change |
| --- | --- | --- | --- |
| Volume expansion, first order (10⁻⁶/K) | supercell, mesh and strain | 24.15 − 24.19 | −0.04 |
| Volume expansion, first order (10⁻⁶/K) | the two theories | 24.97 − 24.19 | 0.78 |
| Volume expansion, first order (10⁻⁶/K) | the potential against DFT | 24.19 × (1.01²/0.97 − 1) | 1.25 |
| Volume expansion, quasi-harmonic over volume (10⁻⁶/K) | the two theories | 24.19 − 24.97 | −0.78 |
| Volume expansion, quasi-harmonic over volume (10⁻⁶/K) | the fit's range | 25.12 − 24.97 | 0.15 |
| Volume expansion, quasi-harmonic over volume (10⁻⁶/K) | the potential against DFT | 24.97 × (1.01²/0.97 − 1) | 1.29 |
| Grüneisen parameter, αBV/Cv | supercell, mesh and strain | 2.25 − 2.25 | 0.00 |
| Grüneisen parameter, αBV/Cv | the two theories | 0.78 × 0.0932, which is BV/Cv in 10⁶ K | 0.07 |
| Grüneisen parameter, αBV/Cv | the potential against DFT | 2.25 × (1.01/0.97 − 1) | 0.09 |
| Cp (J/(K mol of atoms)) | supercell, mesh and strain | 24.35 − 24.35 | 0.00 |
| Cp (J/(K mol of atoms)) | the expansion's bar | 2 × 1.47/24.19 × 0.40, which is Cp − Cv | 0.05 |
| Vibrational entropy (J/(K mol of atoms)) | supercell, mesh and strain | 37.26 − 37.26 | 0.00 |
| Vibrational entropy (J/(K mol of atoms)) | the potential against DFT | 1.5R × ln 1.01 | 0.12 |
| Static bulk modulus (GPa) | supercell, mesh and strain | 241.26 − 241.15 | 0.11 |
| Static bulk modulus (GPa) | the potential against DFT | 241.15 × (1/1.01 − 1) | −2.39 |
| Bulk modulus, quasi-harmonic over volume (GPa) | the fit's range | 231.23 − 230.54 | 0.69 |
| Bulk modulus, quasi-harmonic over volume (GPa) | the potential against DFT | 230.54 × (1/1.01 − 1) | −2.28 |

A value's bar is the root of the sum of the squares of its changes, and at least one in the last place that is printed.
